# The orderings of KTlV6Ag2Au2O18 on framework F1

The nominal charges in KTlV6Ag2Au2O18 are K +1, Tl +1, V +5, Ag +1, Au +1 and O -2. This lists ways in which its elements can be arranged on one framework, each relaxed, atoms and cell together. These energies come from a learned interatomic potential, not from DFT, and are for static structures at zero pressure.

Framework F1 was taken from state S1. In its cell of 60 atoms, K, Ag, Au and Tl share sites, which gives 207900 arrangements. With the shared sites taken as alike it has space group P1, and 1 symmetry operations map the cell on itself. 1991 distinct ones were relaxed. A lattice cluster expansion proposed most of them, by importance sampling, but every energy is the potential's own. In 1695 the atoms left the framework as they relaxed. Most random orderings don't keep this framework.

The mean cell, in Å and degrees: a 8.598, b 9.879, c 10.727, α 110.7, β 104.6, γ 92.5
Its other atoms, in fractional coordinates:
V 0.569 0.362 0.542
V 0.252 0.281 0.622
V 0.440 0.622 0.772
V 0.743 0.717 0.694
V 0.571 0.351 0.873
V 0.253 0.281 0.955
V 0.447 0.627 0.105
V 0.745 0.706 0.024
V 0.567 0.350 0.210
V 0.247 0.281 0.287
V 0.440 0.632 0.441
V 0.734 0.723 0.361
O 0.719 0.664 0.840
O 0.252 0.535 0.714
O 0.603 0.190 0.492
O 0.951 0.734 0.727
O 0.300 0.324 0.478
O 0.056 0.282 0.591
O 0.505 0.389 0.705
O 0.753 0.459 0.605
O 0.498 0.604 0.610
O 0.273 0.097 0.560
O 0.702 0.883 0.743
O 0.421 0.797 0.828
O 0.698 0.662 0.171
O 0.267 0.520 0.028
O 0.606 0.182 0.811
O 0.965 0.720 0.098
O 0.316 0.314 0.810
O 0.057 0.280 0.913
O 0.512 0.370 0.036
O 0.759 0.450 0.942
O 0.516 0.601 0.945
O 0.274 0.095 0.896
O 0.713 0.874 0.073
O 0.408 0.796 0.147
O 0.688 0.670 0.501
O 0.241 0.543 0.356
O 0.598 0.178 0.173
O 0.942 0.745 0.425
O 0.306 0.313 0.142
O 0.050 0.281 0.248
O 0.492 0.389 0.371
O 0.751 0.445 0.281
O 0.501 0.606 0.278
O 0.264 0.097 0.233
O 0.690 0.890 0.401
O 0.417 0.804 0.494
The shared sites:
1 0.011 0.515 0.496
2 0.005 0.519 0.838
3 0.895 0.366 0.098
4 0.411 0.968 0.046
5 0.417 0.970 0.722
6 0.419 0.973 0.382
7 0.109 0.917 0.808
8 0.108 0.914 0.167
9 0.104 0.632 0.228
10 0.105 0.922 0.493
11 0.838 0.090 0.676
12 0.842 0.096 0.319

Each line gives the elements on the shared sites in that order, the space group before relaxing if it isn't P1, the number of arrangements that symmetry makes the same as this one, the relaxed volume in Å³/atom, and the energy in meV per atom above the lowest state of KTlV6Ag2Au2O18 that the search found. These are the 100 lowest of the 1991, in no order.

K Ag Tl Ag Ag Ag Au Au K Au Tl Au, ×1, 13.47, +10.4, left the framework
Tl Tl Ag Ag Ag Ag Au Au K Au K Au, ×1, 13.86, +8.2, left the framework
K K Tl Au Ag Ag Au Au Ag Au Ag Tl, ×1, 13.31, +9.5, left the framework
Au K K Ag Ag Ag Au Au Ag Au Tl Tl, ×1, 13.35, +8.4, left the framework
Tl K Au Ag Ag Ag Au Au Ag Au Tl K, ×1, 13.69, +5.5
K K Tl Ag Ag Au Au Au Ag Au Ag Tl, ×1, 13.63, +6.9, left the framework
Tl K Ag Au Ag Ag Au Au K Au Tl Ag, ×1, 13.67, +9.3, left the framework
Ag K Ag Au Ag Ag Au Au K Au Tl Tl, ×1, 13.31, +9.8, left the framework
K Ag Ag Ag K Ag Au Au Au Au Tl Tl, ×1, 13.57, +10.2
Au Tl K Ag Ag Ag Au Au K Au Ag Tl, ×1, 13.72, +9.2, left the framework
K Tl Ag Ag Ag Ag Au Au Au Au Tl K, ×1, 13.69, +4.1
K K Ag Ag Ag Ag Au Au Au Au Tl Tl, ×1, 13.60, 0.0
Ag K Ag Ag Ag Au Au Au K Au Tl Tl, ×1, 13.30, +9.5, left the framework
Ag K Tl Ag Ag Ag Au Au Au Au Tl K, ×1, 13.38, +7.8, left the framework
K K Ag Ag Au Ag Au Au Tl Au Ag Tl, ×1, 13.78, +8.5, left the framework
Ag K Tl Au Ag Ag Au Au K Au Ag Tl, ×1, 13.29, +9.8, left the framework
Ag K Ag Ag Ag K Au Au Au Au Tl Tl, ×1, 13.61, +10.4
K K Tl Ag Ag Ag Au Au Au Au Ag Tl, ×1, 13.58, +5.4, left the framework
K Tl Tl Ag Ag Ag Au Au Au Au Ag K, ×1, 13.72, +9.3, left the framework
Tl K K Ag Au Ag Au Au Ag Au Ag Tl, ×1, 13.66, +10.5, left the framework
K Tl Ag Au Ag Ag Au Au Ag Au Tl K, ×1, 13.64, +10.2
K K Ag Au Ag Ag Au Au Ag Au Tl Tl, ×1, 13.57, +8.0
Tl K Tl Ag Ag Ag Au Au K Au Au Ag, ×1, 13.50, +10.0, left the framework
K Ag K Ag Ag Ag Au Au Au Au Tl Tl, ×1, 13.36, +7.9, left the framework
Ag K Tl Ag Ag Ag Au Au K Au Au Tl, ×1, 13.31, +10.1, left the framework
K K Ag Ag Ag Au Au Au Ag Au Tl Tl, ×1, 13.55, +7.2
K Ag Ag Ag Ag Au Au Au K Au Tl Tl, ×1, 13.29, +9.8, left the framework
K Tl Tl Ag Ag Ag Au Au Au Au K Ag, ×1, 13.72, +8.4, left the framework
K K Tl Au Ag Ag Au Au Tl Au Ag Ag, ×1, 13.79, +10.0, left the framework
Ag K K Au Ag Ag Au Au Ag Au Tl Tl, ×1, 13.26, +10.5, left the framework
Tl K Ag Ag Ag Ag Au Au Au Au K Tl, ×1, 13.69, +4.0
K Ag Tl Ag Ag Ag Au Au Au Au Tl K, ×1, 13.36, +8.7, left the framework
Tl Tl Ag Ag Ag Ag Au Au Au Au K K, ×1, 13.78, +7.1
K Tl Ag Ag Au Ag Au Au K Au Tl Ag, ×1, 13.82, +9.9, left the framework
K K Tl Ag Ag Au Au Au Tl Au Ag Ag, ×1, 13.75, +8.3, left the framework
Ag K Ag Ag K Ag Au Au Au Au Tl Tl, ×1, 13.61, +10.4
Au K K Ag Ag Ag Au Au Tl Au Tl Ag, ×1, 13.69, +4.0, left the framework
K K Tl Ag Ag Ag Au Au Tl Au Au Ag, ×1, 13.50, +9.7, left the framework
K Tl Au Ag Ag Ag Au Au Ag Au K Tl, ×1, 13.69, +4.2
Tl K Ag Ag Ag Ag Au Au Tl Au Au K, ×1, 13.81, +9.6, left the framework
Au K Ag Ag Ag Ag Au Au K Au Tl Tl, ×1, 13.57, +5.4, left the framework
K Tl K Ag Ag Ag Au Au Au Au Ag Tl, ×1, 13.69, +8.3, left the framework
K Tl K Ag Ag Ag Au Au Ag Au Au Tl, ×1, 13.50, +9.9, left the framework
K Tl Ag Ag Ag Ag Au Au Tl Au K Au, ×1, 13.85, +8.1, left the framework
K Tl Tl Ag Ag Ag Au Au K Au Ag Au, ×1, 13.74, +10.2, left the framework
Au K Tl Ag Ag Ag Au Au K Au Ag Tl, ×1, 13.59, +5.3, left the framework
Tl K K Ag Ag Ag Au Au Au Au Tl Ag, ×1, 13.71, +8.3, left the framework
Ag K K Ag Ag Ag Au Au Au Au Tl Tl, ×1, 13.37, +6.7, left the framework
K K Ag Au Ag Ag Au Au Tl Au Tl Ag, ×1, 13.66, +9.1, left the framework
K K Au Ag Ag Ag Ag Au Au Au Tl Tl, ×1, 13.64, +9.9
Tl K Ag Ag Au Ag Au Au K Au Ag Tl, ×1, 13.80, +9.0, left the framework
K K Tl Ag Ag Ag Au Au Ag Au Tl Au, ×1, 13.57, +10.5, left the framework
Ag K Au Ag Ag Ag Au Tl Au Au K Tl, ×1, 13.44, +10.3, left the framework
K Tl K Ag Ag Au Au Au Ag Au Ag Tl, ×1, 13.76, +10.1, left the framework
K Tl K Ag Ag Ag Au Au Au Au Tl Ag, ×1, 13.71, +7.4, left the framework
K K Ag Ag Au Ag Au Au Ag Au Tl Tl, ×1, 13.55, +7.8
Tl K Tl Ag Ag Ag Au Au K Au Ag Au, ×1, 13.74, +9.8, left the framework
Au K Tl Ag Ag Ag Au Au Tl Au K Ag, ×1, 13.69, +4.1, left the framework
Au Tl K Ag Ag Ag Au Au Tl Au Ag K, ×1, 13.79, +10.3, left the framework
Ag K Tl Ag Au Ag Au Au K Au Ag Tl, ×1, 13.46, +8.3, left the framework
Ag K Ag K Ag Ag Au Au Au Au Tl Tl, ×1, 13.59, +9.3
K Tl K Ag Ag Au Au Au Ag Au Tl Ag, ×1, 13.74, +9.3, left the framework
Ag K Ag Ag Au Ag Au Au K Au Tl Tl, ×1, 13.50, +8.9, left the framework
K Tl Ag Ag Ag Ag Au Au Au Au K Tl, ×1, 13.69, +4.0
K Tl K Au Ag Ag Au Au Ag Au Tl Ag, ×1, 13.68, +9.0, left the framework
Tl K Tl Ag Ag Ag Au Au Au Au K Ag, ×1, 13.72, +9.2, left the framework
Ag K Tl Ag Ag Ag Au Au Au Au K Tl, ×1, 13.38, +7.8, left the framework
K K Tl Ag Au Ag Au Au Ag Au Ag Tl, ×1, 13.46, +7.1, left the framework
Tl K K Ag Ag Ag Au Au Au Au Ag Tl, ×1, 13.69, +8.1, left the framework
K K Au Ag Ag Ag Au Ag Au Au Tl Tl, ×1, 13.67, +8.2
Au K Tl Ag Ag Ag Au Au K Au Tl Ag, ×1, 13.59, 0.0, left the framework
K Tl Ag Ag Ag Ag Au Au Tl Au Au K, ×1, 13.78, +10.3, left the framework
Tl Tl Au Ag Ag Ag Au Au Ag Au K K, ×1, 13.77, +7.6
Tl K Au Ag Ag Ag Au Au Ag Au K Tl, ×1, 13.69, +4.0
K Au K Ag Ag Ag Au Au Ag Au Tl Tl, ×1, 13.38, +7.8, left the framework
Tl K Tl Ag Ag Ag Au Au Au Au Ag K, ×1, 13.71, +9.2, left the framework
Tl K Ag Ag Ag Au Au Au K Au Ag Tl, ×1, 13.81, +10.0, left the framework
K Ag Tl Ag Au Ag Au Au K Au Ag Tl, ×1, 13.45, +7.8, left the framework
Au K Tl Ag Ag Ag Au Au Ag Au K Tl, ×1, 13.43, +9.7, left the framework
K K Tl Ag Ag Au Au Au Ag Au Tl Ag, ×1, 13.62, +6.9, left the framework
Au K Ag Ag Ag Ag Au Au Tl Au Tl K, ×1, 13.69, +8.7, left the framework
Tl K Ag Ag Ag Au Au Au Ag Au Tl K, ×1, 13.65, +10.6
K Tl Tl Ag Ag Ag Au Au K Au Au Ag, ×1, 13.49, +9.5, left the framework
K K Tl Au Ag Ag Au Au Ag Au Tl Ag, ×1, 13.56, +6.3, left the framework
Tl Tl K Ag Ag Ag Au Au Au Au K Ag, ×1, 13.79, +10.3, left the framework
Tl K Ag Au Ag Ag Au Au Ag Au Tl K, ×1, 13.65, +10.4
Tl K Tl Ag Ag Au Au Au Ag Au Ag K, ×1, 13.74, +10.0, left the framework
K K Au Ag Ag Ag Au Au Ag Au Tl Tl, ×1, 13.59, +1.0
K K Tl Ag Ag Ag Au Au Tl Au Ag Au, ×1, 13.74, +9.4, left the framework
K Tl Au Ag Ag Ag Au Au Ag Au Tl K, ×1, 13.69, +5.6
K Au Ag Ag Ag Ag Au Au K Au Tl Tl, ×1, 13.59, +5.3, left the framework
Ag Au Tl Ag Ag Ag Au Au K Au Tl K, ×1, 13.35, +8.4, left the framework
K K Tl Ag Ag Ag Au Au Au Au Tl Ag, ×1, 13.59, +5.3, left the framework
K K Au Ag Ag Ag Au Au Au Ag Tl Tl, ×1, 13.66, +9.6
Tl K Ag Ag Ag Ag Au Au Au Au Tl K, ×1, 13.69, +4.3
K Ag Tl Ag Ag Ag Au Au Au Au K Tl, ×1, 13.35, +8.4, left the framework
K Tl Ag Ag Ag Au Au Au K Au Tl Ag, ×1, 13.79, +9.4, left the framework
Ag Ag Tl Ag Au Ag Au Au K Au Tl K, ×1, 13.36, +9.2, left the framework
K Au K Ag Ag Ag Au Au Tl Au Tl Ag, ×1, 13.71, +8.1, left the framework
K Tl Ag Au Ag Ag Au Au K Au Tl Ag, ×1, 13.66, +8.9, left the framework

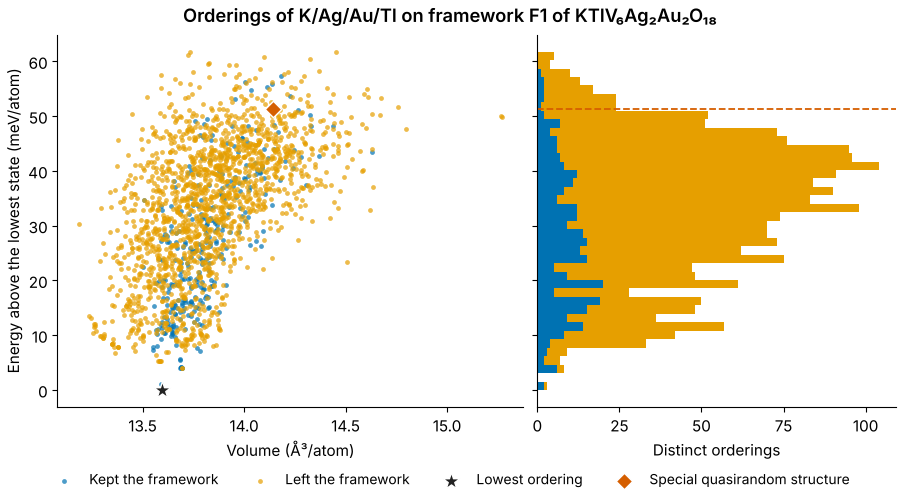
A sample of 1,991 orderings of K/Ag/Au/Tl in the 60-atom cell of framework F1, weighted towards low energies, lies from 0.0 to +61.8 meV/atom once relaxed. The special quasirandom structure lies at +51.3. In 1,695 the atoms left the framework.
